# The vibrations of VCo5F20

The nominal charges in VCo5F20 are V +5, Co +3 and F -1. These are the harmonic vibrations of its low states, in a learned interatomic potential.

## S1, at 0.0 meV/atom

Harmonic phonons, in a supercell of 104 atoms: the mean frequency is 9.20 THz and the highest 24.85 THz.
This small supercell only interpolates most wave vectors, so imaginary modes in it are weak evidence of instability. They came out at q = (0.5, 0, 0.5), 2.34i THz (its cell is too large to follow); q = (0.5, 0, 0), 2.33i THz (its cell is too large to follow); q = (0, 0.5, 0.5), 1.78i THz (its cell is too large to follow); q = (0, 0.5, 0), 1.77i THz (its cell is too large to follow).
On the mesh, 1.1% of the modes came out below 0.3i THz. Imaginary modes count as real in what follows.
The zero-point energy is 57.3 meV/atom. The vibrational free energy is 23.1 meV/atom at 300 K and -210.8 at 900 K, with entropies of 2.79 and 5.80 k per atom.

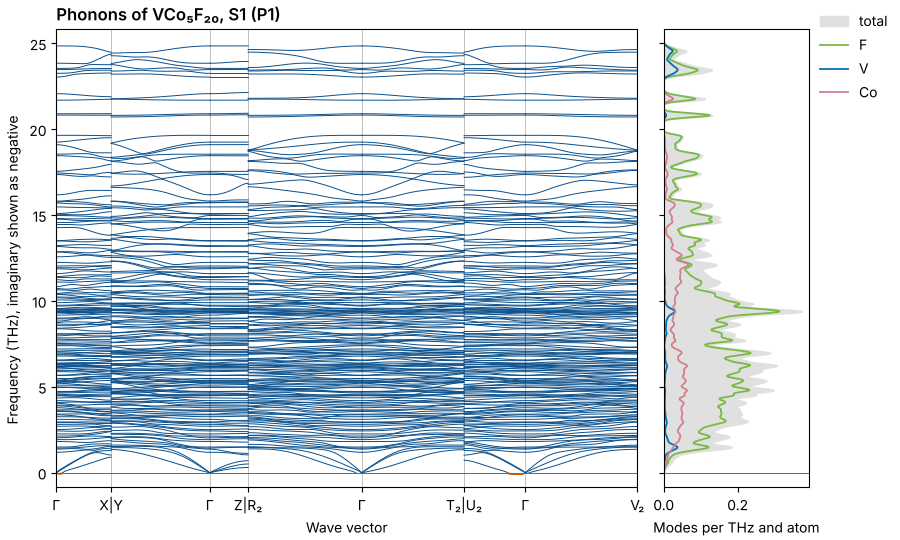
The phonon dispersion of S1, the lowest state, and its density of states by element, from finite displacements in a supercell of 832 atoms in the learned potential, with no splitting of longitudinal and transverse optical modes at Γ. No branch is imaginary by more than 0.1i THz. The search's smaller supercell had given 2.34i THz at q = (0.5, 0, 0.5), which this one doesn't bear out. The top tenth of the frequency range, which ends near 24.9 THz, is 67% F and 33% V by kinetic energy, and the lowest 15% of the modes are 69% F and 24% Co.

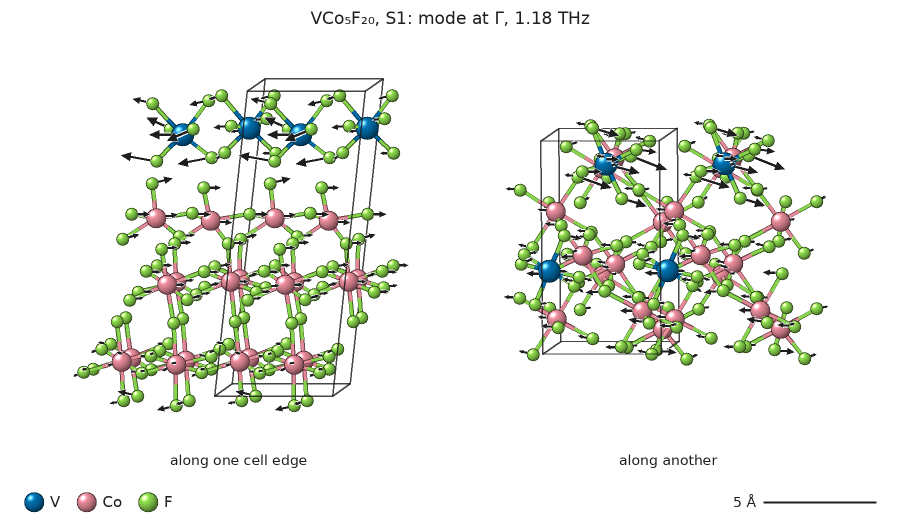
The lowest optical mode at Γ, in S1: 1.18 THz (39 cm⁻¹). By kinetic energy it is 59% F, 24% Co and 17% V. The arrows give the atoms' displacements, much enlarged and seen along two edges of the cell. Those under 15% of the largest are left out.

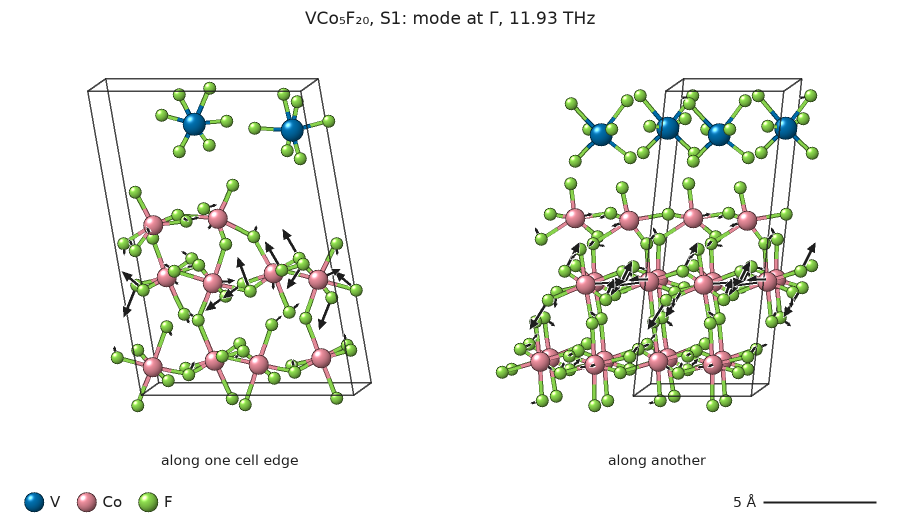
The mode at Γ in which Co carries most of the motion, in S1: 11.93 THz (398 cm⁻¹). By kinetic energy it is 65% Co and 35% F. The arrows give the atoms' displacements, much enlarged and seen along two edges of the cell. Those under 15% of the largest are left out.

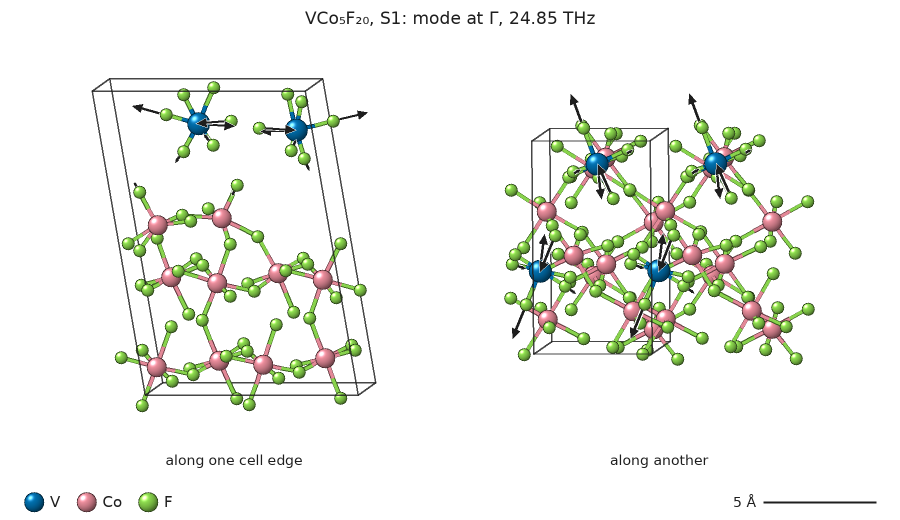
The highest mode at Γ, in S1: 24.85 THz (829 cm⁻¹). By kinetic energy it is 56% F and 43% V. The arrows give the atoms' displacements, much enlarged and seen along two edges of the cell. Those under 15% of the largest are left out.

## S2, at +0.3 meV/atom

Harmonic phonons, in a supercell of 104 atoms: the mean frequency is 9.22 THz and the highest 24.85 THz.
This small supercell only interpolates most wave vectors, so imaginary modes in it are weak evidence of instability. They came out at q = (0, 0.5, 0.5), 2.23i THz (its cell is too large to follow); q = (0, 0.5, 0), 2.22i THz (its cell is too large to follow); q = (0.5, 0, 0), 1.38i THz (its cell is too large to follow); q = (0.5, 0, 0.5), 1.38i THz (its cell is too large to follow).
On the mesh, 0.8% of the modes came out below 0.3i THz. Imaginary modes count as real in what follows.
The zero-point energy is 57.3 meV/atom. The vibrational free energy is 23.1 meV/atom at 300 K and -210.8 at 900 K, with entropies of 2.79 and 5.80 k per atom.

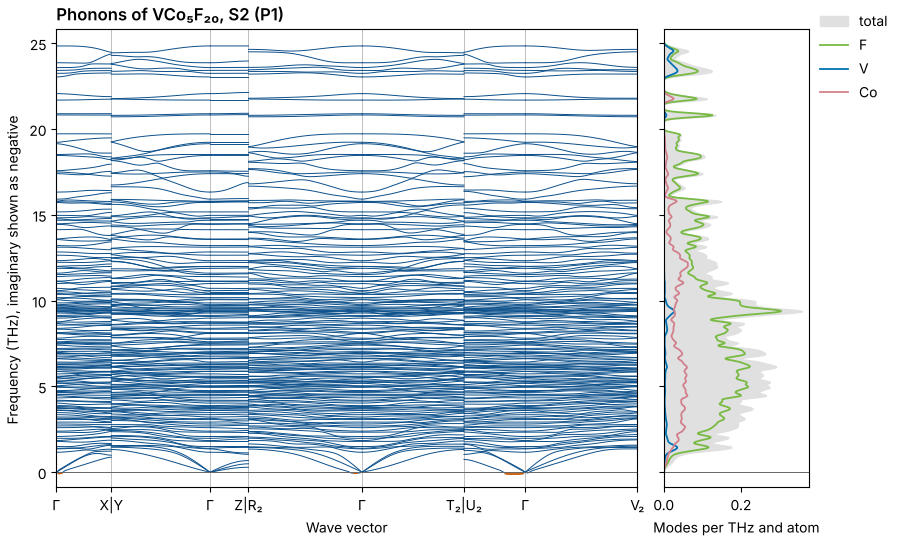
The phonon dispersion of S2, at +0.3 meV/atom, and its density of states by element, from finite displacements in a supercell of 832 atoms in the learned potential, with no splitting of longitudinal and transverse optical modes at Γ. A branch dips to 0.11i THz, but only where it is interpolated: at the wave vectors that the supercell holds, none is imaginary. The search's smaller supercell had given 2.23i THz at q = (0, 0.5, 0.5), which this one doesn't bear out. The top tenth of the frequency range, which ends near 24.9 THz, is 67% F and 33% V by kinetic energy, and the lowest 15% of the modes are 69% F and 24% Co.

## S3, at +0.4 meV/atom

Harmonic phonons, in a supercell of 104 atoms: the mean frequency is 9.19 THz and the highest 24.85 THz.
This small supercell only interpolates most wave vectors, so imaginary modes in it are weak evidence of instability. They came out at q = (0.5, 0, 0), 2.41i THz (its cell is too large to follow); q = (0.5, 0, 0.5), 2.40i THz (its cell is too large to follow); q = (0, 0.5, 0.5), 1.86i THz (its cell is too large to follow); q = (0, 0.5, 0), 1.85i THz (its cell is too large to follow).
On the mesh, 1.3% of the modes came out below 0.3i THz. Imaginary modes count as real in what follows.
The zero-point energy is 57.2 meV/atom. The vibrational free energy is 22.9 meV/atom at 300 K and -211.3 at 900 K, with entropies of 2.79 and 5.81 k per atom.

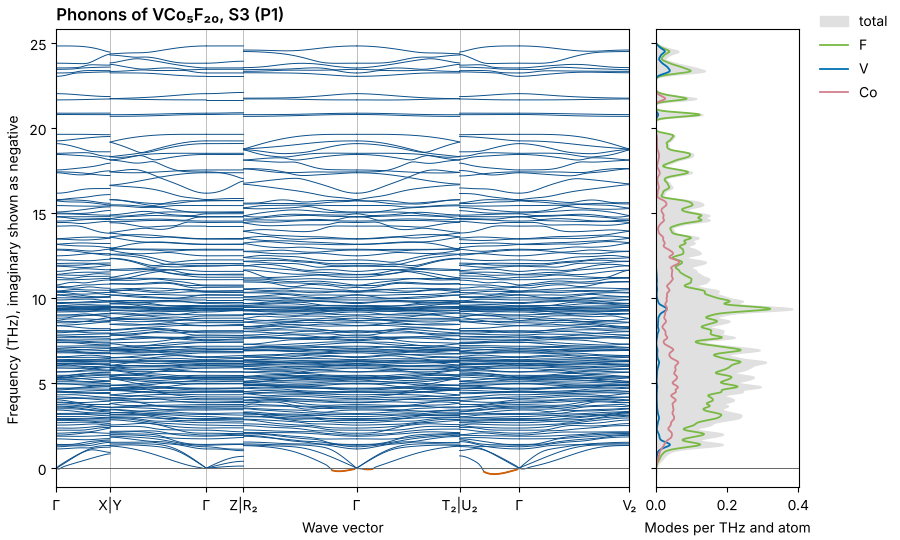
The phonon dispersion of S3, at +0.4 meV/atom, and its density of states by element, from finite displacements in a supercell of 832 atoms in the learned potential, with no splitting of longitudinal and transverse optical modes at Γ. A branch dips to 0.35i THz, but only where it is interpolated: at the wave vectors that the supercell holds, none is imaginary. The search's smaller supercell had given 2.41i THz at q = (0.5, 0, 0), which this one doesn't bear out. The top tenth of the frequency range, which ends near 24.9 THz, is 67% F and 33% V by kinetic energy, and the lowest 15% of the modes are 70% F and 24% Co.
